# Local structure and the atoms' vibrations: Ba5Eu2Se4O16, polymorph S1

The nominal charges in Ba5Eu2Se4O16 are Ba +2, Eu +3, Se +4 and O -2.

The phonons here are calculated in the learned interatomic potential that was used for the structure search.

Total scattering and X-ray absorption fine structure see distances between atoms, blurred by vibration. Neighbours tend to move together, so the blur is less than their separate motions would give. For two atoms joined by the unit vector d, the mean square relative displacement is σ² = d·U₁·d + d·U₂·d − 2⟨(d·u₁)(d·u₂)⟩, where U is an atom's own mean square displacement and the last term is summed over all the phonons with their phases.

## Polymorph S1

The phonons are the learned potential's, from a supercell of 2268 atoms and a mesh of 8×8×6 wave vectors. Distances are those of its static structure, with no thermal expansion.

### Near contacts

Each row is a set of contacts that symmetry makes equal, in the first shell of its two elements. Two elements are listed if their shortest distance is within 1.25 times the larger of their nearest-neighbour distances. A shell ends at the widest gap in their distances that begins within 1.35 times the shortest. σ² is in Å². The last column is the share of the two atoms' separate motion at 300 K that their moving together removes.

| Pair | Length (Å) | In the primitive cell | σ² at 20 K | σ² at 100 K | σ² at 200 K | σ² at 300 K | σ² at 450 K | σ² at 600 K | Correlation |
| --- | --- | --- | --- | --- | --- | --- | --- | --- | --- |
| Se–O | 1.672 | 2 | 0.0016 | 0.0016 | 0.0016 | 0.0016 | 0.0018 | 0.0021 | 91% |
| Se–O | 1.672 | 2 | 0.0016 | 0.0016 | 0.0016 | 0.0016 | 0.0018 | 0.0021 | 92% |
| Se–O | 1.681 | 2 | 0.0016 | 0.0016 | 0.0016 | 0.0017 | 0.0019 | 0.0022 | 90% |
| Se–O | 1.688 | 2 | 0.0016 | 0.0016 | 0.0017 | 0.0017 | 0.0020 | 0.0023 | 90% |
| Se–O | 1.691 | 2 | 0.0016 | 0.0016 | 0.0017 | 0.0018 | 0.0020 | 0.0023 | 90% |
| Se–O | 1.693 | 2 | 0.0016 | 0.0017 | 0.0017 | 0.0018 | 0.0020 | 0.0023 | 89% |
| Se–O | 1.695 | 2 | 0.0017 | 0.0017 | 0.0017 | 0.0018 | 0.0020 | 0.0024 | 89% |
| Se–O | 1.695 | 2 | 0.0017 | 0.0017 | 0.0017 | 0.0018 | 0.0020 | 0.0023 | 89% |
| Se–O | 1.712 | 2 | 0.0017 | 0.0017 | 0.0018 | 0.0019 | 0.0021 | 0.0025 | 90% |
| Se–O | 1.713 | 2 | 0.0017 | 0.0017 | 0.0018 | 0.0019 | 0.0022 | 0.0025 | 89% |
| Se–O | 1.719 | 2 | 0.0017 | 0.0017 | 0.0018 | 0.0019 | 0.0022 | 0.0026 | 87% |
| Se–O | 1.720 | 2 | 0.0017 | 0.0017 | 0.0018 | 0.0019 | 0.0022 | 0.0026 | 87% |
| Ba–O | 2.702 | 2 | 0.0045 | 0.0053 | 0.0076 | 0.0104 | 0.0149 | 0.0195 | 64% |
| Ba–O | 2.708 | 2 | 0.0043 | 0.0053 | 0.0079 | 0.0109 | 0.0156 | 0.0205 | 47% |
| Ba–O | 2.711 | 2 | 0.0047 | 0.0054 | 0.0076 | 0.0104 | 0.0149 | 0.0195 | 65% |
| Ba–O | 2.712 | 2 | 0.0054 | 0.0066 | 0.0098 | 0.0137 | 0.0197 | 0.0259 | 43% |
| Ba–O | 2.715 | 2 | 0.0055 | 0.0066 | 0.0098 | 0.0137 | 0.0198 | 0.0260 | 38% |
| Ba–O | 2.724 | 2 | 0.0045 | 0.0056 | 0.0084 | 0.0116 | 0.0167 | 0.0219 | 44% |
| Ba–O | 2.728 | 2 | 0.0058 | 0.0074 | 0.0114 | 0.0160 | 0.0232 | 0.0306 | 40% |
| Ba–O | 2.734 | 2 | 0.0056 | 0.0069 | 0.0104 | 0.0145 | 0.0210 | 0.0276 | 41% |
| Ba–O | 2.735 | 2 | 0.0043 | 0.0053 | 0.0077 | 0.0106 | 0.0152 | 0.0199 | 54% |
| Ba–O | 2.736 | 2 | 0.0045 | 0.0054 | 0.0078 | 0.0108 | 0.0154 | 0.0202 | 54% |
| Ba–O | 2.743 | 2 | 0.0049 | 0.0056 | 0.0081 | 0.0111 | 0.0159 | 0.0208 | 58% |
| Ba–O | 2.753 | 2 | 0.0060 | 0.0077 | 0.0119 | 0.0168 | 0.0244 | 0.0322 | 39% |
| Ba–O | 2.754 | 2 | 0.0060 | 0.0075 | 0.0115 | 0.0161 | 0.0234 | 0.0309 | 35% |
| Ba–O | 2.755 | 2 | 0.0062 | 0.0080 | 0.0125 | 0.0176 | 0.0256 | 0.0338 | 35% |
| Ba–O | 2.756 | 2 | 0.0061 | 0.0079 | 0.0123 | 0.0174 | 0.0253 | 0.0334 | 36% |
| Ba–O | 2.763 | 2 | 0.0050 | 0.0061 | 0.0091 | 0.0127 | 0.0183 | 0.0240 | 49% |
| Ba–O | 2.787 | 2 | 0.0046 | 0.0058 | 0.0087 | 0.0121 | 0.0174 | 0.0228 | 41% |
| Ba–O | 2.790 | 2 | 0.0054 | 0.0068 | 0.0104 | 0.0146 | 0.0211 | 0.0278 | 45% |
| Ba–O | 2.811 | 2 | 0.0053 | 0.0066 | 0.0101 | 0.0140 | 0.0203 | 0.0267 | 39% |
| Ba–O | 2.819 | 2 | 0.0055 | 0.0069 | 0.0107 | 0.0150 | 0.0217 | 0.0286 | 53% |
| Ba–O | 2.843 | 2 | 0.0056 | 0.0072 | 0.0111 | 0.0156 | 0.0227 | 0.0299 | 43% |
| Ba–O | 2.854 | 2 | 0.0056 | 0.0074 | 0.0115 | 0.0161 | 0.0234 | 0.0309 | 30% |
| Ba–O | 2.854 | 2 | 0.0057 | 0.0073 | 0.0114 | 0.0160 | 0.0233 | 0.0307 | 41% |
| Ba–O | 2.859 | 2 | 0.0057 | 0.0075 | 0.0118 | 0.0166 | 0.0241 | 0.0318 | 36% |
| Ba–O | 2.871 | 2 | 0.0068 | 0.0098 | 0.0162 | 0.0232 | 0.0341 | 0.0451 | 29% |
| Ba–O | 2.894 | 2 | 0.0064 | 0.0089 | 0.0145 | 0.0206 | 0.0302 | 0.0399 | 38% |
| Ba–O | 2.901 | 2 | 0.0062 | 0.0084 | 0.0135 | 0.0192 | 0.0280 | 0.0370 | 35% |
| Ba–O | 2.908 | 2 | 0.0061 | 0.0080 | 0.0126 | 0.0179 | 0.0260 | 0.0343 | 29% |
| Ba–O | 2.923 | 2 | 0.0067 | 0.0092 | 0.0150 | 0.0214 | 0.0313 | 0.0414 | 38% |
| Ba–O | 2.935 | 2 | 0.0068 | 0.0096 | 0.0159 | 0.0227 | 0.0334 | 0.0441 | 25% |
| Ba–O | 2.953 | 2 | 0.0073 | 0.0104 | 0.0174 | 0.0250 | 0.0368 | 0.0487 | 34% |
| Ba–O | 3.014 | 2 | 0.0077 | 0.0123 | 0.0211 | 0.0306 | 0.0452 | 0.0599 | 15% |
| Ba–O | 3.017 | 2 | 0.0075 | 0.0120 | 0.0206 | 0.0298 | 0.0440 | 0.0583 | 9% |
| Ba–O | 3.080 | 2 | 0.0072 | 0.0114 | 0.0194 | 0.0280 | 0.0412 | 0.0546 | 4% |
| Ba–O | 3.085 | 2 | 0.0070 | 0.0106 | 0.0177 | 0.0254 | 0.0373 | 0.0494 | −3% |
| Ba–O | 3.088 | 2 | 0.0064 | 0.0093 | 0.0153 | 0.0218 | 0.0320 | 0.0423 | 13% |
| Ba–O | 3.095 | 2 | 0.0070 | 0.0110 | 0.0186 | 0.0268 | 0.0394 | 0.0522 | 11% |
| Ba–O | 3.132 | 2 | 0.0072 | 0.0116 | 0.0196 | 0.0283 | 0.0417 | 0.0553 | −4% |
| Ba–O | 3.137 | 2 | 0.0079 | 0.0132 | 0.0230 | 0.0334 | 0.0493 | 0.0654 | 3% |
| Ba–O | 3.189 | 2 | 0.0080 | 0.0136 | 0.0236 | 0.0342 | 0.0506 | 0.0671 | −13% |
| Ba–O | 3.205 | 2 | 0.0068 | 0.0104 | 0.0174 | 0.0249 | 0.0366 | 0.0485 | −7% |
| Ba–O | 3.271 | 2 | 0.0079 | 0.0137 | 0.0239 | 0.0347 | 0.0513 | 0.0680 | −17% |
| Ba–O | 3.273 | 2 | 0.0075 | 0.0123 | 0.0212 | 0.0307 | 0.0453 | 0.0601 | −4% |
| Ba–O | 3.362 | 2 | 0.0079 | 0.0135 | 0.0235 | 0.0341 | 0.0504 | 0.0669 | −16% |
| Ba–O | 3.367 | 2 | 0.0074 | 0.0126 | 0.0218 | 0.0316 | 0.0466 | 0.0617 | −3% |
| Ba–O | 3.388 | 2 | 0.0073 | 0.0120 | 0.0206 | 0.0298 | 0.0440 | 0.0583 | −4% |
| Ba–O | 3.410 | 2 | 0.0081 | 0.0135 | 0.0235 | 0.0341 | 0.0504 | 0.0669 | −4% |
| Eu–O | 2.254 | 2 | 0.0028 | 0.0030 | 0.0036 | 0.0045 | 0.0061 | 0.0077 | 58% |
| Eu–O | 2.256 | 2 | 0.0029 | 0.0030 | 0.0036 | 0.0045 | 0.0061 | 0.0078 | 58% |
| Eu–O | 2.271 | 2 | 0.0029 | 0.0031 | 0.0038 | 0.0047 | 0.0064 | 0.0081 | 55% |
| Eu–O | 2.272 | 2 | 0.0029 | 0.0031 | 0.0038 | 0.0047 | 0.0064 | 0.0082 | 55% |
| Eu–O | 2.279 | 2 | 0.0030 | 0.0032 | 0.0039 | 0.0048 | 0.0066 | 0.0084 | 53% |
| Eu–O | 2.312 | 2 | 0.0032 | 0.0035 | 0.0044 | 0.0057 | 0.0078 | 0.0100 | 51% |
| Eu–O | 2.321 | 2 | 0.0033 | 0.0036 | 0.0046 | 0.0059 | 0.0081 | 0.0104 | 50% |
| Eu–O | 2.326 | 2 | 0.0031 | 0.0034 | 0.0042 | 0.0054 | 0.0074 | 0.0095 | 48% |
| Eu–O | 2.357 | 2 | 0.0028 | 0.0032 | 0.0042 | 0.0055 | 0.0076 | 0.0098 | 63% |
| Eu–O | 2.373 | 2 | 0.0032 | 0.0034 | 0.0044 | 0.0057 | 0.0078 | 0.0101 | 67% |
| Eu–O | 2.376 | 2 | 0.0028 | 0.0032 | 0.0044 | 0.0058 | 0.0080 | 0.0104 | 60% |
| Eu–O | 2.379 | 2 | 0.0032 | 0.0034 | 0.0045 | 0.0058 | 0.0081 | 0.0105 | 65% |

Where a shell is narrow, a measurement sees its thermal σ² and the static variance of its lengths added together. By kind, and split at any gap of over 0.2 Å, these are:

| Pair | Contacts in the primitive cell | Mean length (Å) | Static variance (Å²) | Thermal σ² at 20 K (Å²) | At 300 K | Range of lengths (Å) | Range of σ² at 300 K |
| --- | --- | --- | --- | --- | --- | --- | --- |
| Se–O | 24 | 1.696 | 0.0003 | 0.0016 | 0.0018 | 1.672 to 1.720 | 0.0016 to 0.0019 |
| Ba–O | 94 | 2.933 | 0.0450 | 0.0062 | 0.0205 | 2.702 to 3.410 | 0.0104 to 0.0347 |
| Eu–O | 24 | 2.315 | 0.0021 | 0.0030 | 0.0053 | 2.254 to 2.379 | 0.0045 to 0.0059 |

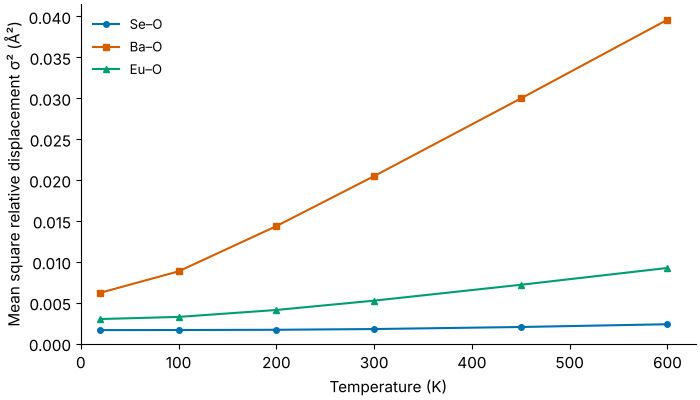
The mean σ² of each kind of near contact in S1. A stiff bond has a small value that rises slowly.

### Pair distribution

Every pair within 13.5 Å adds a Gaussian of variance σ² at its distance. With ρᵢⱼ(r) the pairs of two elements per Å and per atom, each counted from both of its atoms, ρ the atoms per Å³ and w an element's weight, G(r) = Σ wᵢ·wⱼ·ρᵢⱼ(r)/(⟨w⟩²·r) − 4πr·ρ. Here ρ = 1/17.483. For X-rays w is taken as the atomic number, and for neutrons it is the natural element's scattering length in pymatgen's table. At 300 K, in 1/Å²:

| r (Å) | X-rays | neutrons |
| --- | --- | --- |
| 1.20 | −0.86 | −0.86 |
| 1.30 | −0.93 | −0.93 |
| 1.40 | −1.01 | −1.01 |
| 1.50 | −1.08 | −1.08 |
| 1.60 | −0.93 | −0.53 |
| 1.70 | 0.80 | 4.49 |
| 1.80 | −1.15 | −0.90 |
| 1.90 | −1.37 | −1.37 |
| 2.00 | −1.44 | −1.44 |
| 2.10 | −1.46 | −1.44 |
| 2.20 | −0.91 | −0.66 |
| 2.30 | −0.21 | 0.33 |
| 2.40 | −0.86 | −0.52 |
| 2.50 | −1.40 | −0.81 |
| 2.60 | −0.91 | 0.63 |
| 2.70 | −0.22 | 0.83 |
| 2.80 | 0.01 | 0.92 |
| 2.90 | −0.36 | 0.99 |
| 3.00 | −0.91 | 0.60 |
| 3.10 | −1.31 | 0.20 |
| 3.20 | −1.54 | −0.04 |
| 3.30 | −1.69 | −0.40 |
| 3.40 | −1.39 | −0.76 |
| 3.50 | 0.64 | −0.55 |
| 3.60 | 4.74 | 0.23 |
| 3.70 | 7.06 | 0.69 |
| 3.80 | 5.54 | 0.36 |
| 3.90 | 3.52 | −0.25 |
| 4.00 | 1.84 | −0.75 |
| 4.10 | −0.42 | −1.25 |
| 4.20 | −1.60 | −1.44 |
| 4.30 | −1.18 | −1.07 |
| 4.40 | 0.57 | 0.03 |
| 4.50 | 2.03 | 1.46 |
| 4.60 | 1.50 | 1.96 |
| 4.70 | −0.16 | 1.32 |
| 4.80 | −1.35 | 0.36 |
| 4.90 | −2.01 | −0.27 |
| 5.00 | −2.17 | −0.30 |
| 5.10 | −2.02 | −0.01 |
| 5.20 | −1.91 | 0.19 |
| 5.30 | −1.92 | 0.21 |
| 5.40 | −1.95 | 0.10 |
| 5.50 | −1.95 | −0.23 |
| 5.60 | −1.66 | −0.64 |
| 5.70 | −0.76 | −0.67 |
| 5.80 | 0.03 | −0.48 |
| 5.90 | 0.05 | −0.41 |
| 6.00 | 0.09 | −0.05 |
| 6.10 | 0.56 | 0.60 |
| 6.20 | 0.90 | 0.85 |
| 6.30 | 1.32 | 0.76 |
| 6.40 | 1.28 | 0.58 |
| 6.50 | 0.58 | 0.29 |
| 6.60 | 0.37 | 0.16 |
| 6.70 | 0.43 | −0.02 |
| 6.80 | −0.31 | −0.55 |
| 6.90 | −1.47 | −1.14 |
| 7.00 | −1.76 | −1.31 |
| 7.10 | −0.33 | −0.84 |
| 7.20 | 2.32 | −0.06 |
| 7.30 | 4.97 | 0.79 |
| 7.40 | 6.27 | 1.48 |
| 7.50 | 5.12 | 1.50 |
| 7.60 | 2.48 | 0.95 |
| 7.70 | −0.06 | 0.27 |
| 7.80 | −1.61 | −0.16 |
| 7.90 | −2.27 | −0.35 |
| 8.00 | −2.80 | −0.58 |

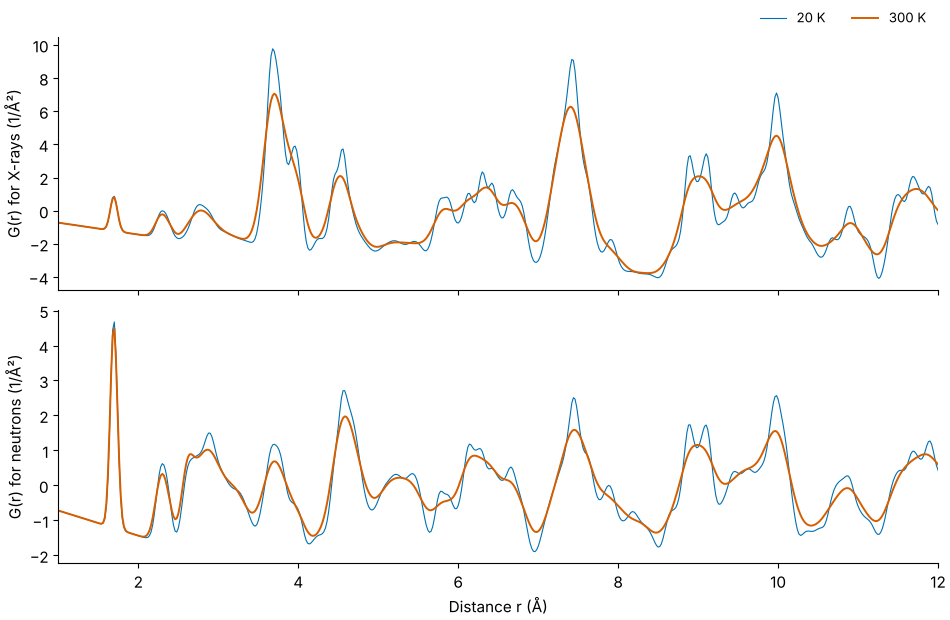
The reduced pair distribution function of S1 at 20 and 300 K, weighted for X-rays and for neutrons. The peaks' widths come from harmonic vibration alone, with no instrument's blur.

### Kinetic energies and isotopes

An atom's kinetic energy K is half of its share of every mode's energy, and its mean force constant is its mass times its mean square angular frequency. K exceeds the classical 3kT/2 by an amount that, when hot, goes as the force constant over the mass, so among one element's sites the stiffest draws the heavy isotopes most. Modes too soft to count elsewhere are given their classical energy here. For a nominal isotope one unit heavier than the element's mean mass m, whether or not it has one, ln β = (K/kT − 3/2)/(m + 1), to first order in the mass. For the first site below at 300 K that is (46.781/25.852 − 1.5)/(16.00 + 1) = 18.21×10⁻³. Between two phases at equilibrium the difference of their 1000 ln β is the vibrational part of the fractionation, per thousand. In the heaviest elements the nucleus's size matters more.

| Element | Atoms | Nearest neighbour (Å) | K at 20 K (meV) | K at 300 K | K at 600 K | Force constant (N/m) | 1000 ln β at 300 K | At 600 K |
| --- | --- | --- | --- | --- | --- | --- | --- | --- |
| O | 2 | 2.279 | 29.265 | 46.781 | 81.756 | 108 | 18.21 | 4.78 |
| O | 2 | 2.312 | 28.236 | 46.239 | 81.458 | 101 | 16.98 | 4.44 |
| O | 2 | 1.720 | 36.637 | 52.857 | 85.386 | 207 | 32.04 | 8.91 |
| O | 2 | 1.712 | 39.262 | 53.953 | 85.976 | 223 | 34.53 | 9.58 |
| O | 2 | 1.713 | 39.171 | 53.903 | 85.951 | 222 | 34.42 | 9.55 |
| O | 2 | 1.719 | 36.927 | 52.984 | 85.459 | 209 | 32.33 | 8.99 |
| O | 2 | 1.672 | 39.201 | 54.595 | 86.476 | 238 | 35.99 | 10.15 |
| O | 2 | 1.672 | 39.052 | 54.563 | 86.458 | 237 | 35.92 | 10.13 |
| O | 2 | 1.695 | 37.985 | 53.640 | 85.859 | 220 | 33.82 | 9.45 |
| O | 2 | 1.691 | 38.060 | 53.751 | 85.935 | 222 | 34.07 | 9.53 |
| O | 2 | 1.681 | 36.798 | 53.647 | 85.944 | 224 | 33.83 | 9.54 |
| O | 2 | 1.695 | 37.905 | 53.455 | 85.741 | 217 | 33.40 | 9.31 |
| O | 2 | 1.688 | 36.777 | 53.419 | 85.779 | 219 | 33.32 | 9.36 |
| O | 2 | 1.693 | 37.413 | 53.325 | 85.682 | 216 | 33.10 | 9.25 |
| O | 2 | 2.254 | 29.332 | 47.065 | 81.930 | 113 | 18.86 | 4.98 |
| O | 2 | 2.256 | 29.746 | 47.191 | 81.992 | 115 | 19.14 | 5.05 |
| Se | 2 | 1.688 | 24.686 | 46.933 | 82.078 | 590 | 3.94 | 1.09 |
| Se | 2 | 1.672 | 25.190 | 47.252 | 82.270 | 616 | 4.10 | 1.14 |
| Se | 2 | 1.672 | 25.264 | 47.272 | 82.282 | 618 | 4.11 | 1.14 |
| Se | 2 | 1.681 | 24.735 | 46.966 | 82.100 | 593 | 3.96 | 1.10 |
| Ba | 2 | 2.702 | 8.619 | 39.583 | 77.963 | 89 | 0.23 | 0.06 |
| Ba | 2 | 2.712 | 8.891 | 39.610 | 77.976 | 92 | 0.23 | 0.06 |
| Ba | 2 | 2.708 | 9.378 | 39.657 | 78.000 | 97 | 0.25 | 0.06 |
| Ba | 2 | 2.755 | 9.248 | 39.649 | 77.996 | 96 | 0.24 | 0.06 |
| Ba | 2 | 2.715 | 9.295 | 39.668 | 78.006 | 98 | 0.25 | 0.06 |
| Eu | 2 | 2.271 | 13.420 | 40.645 | 78.506 | 230 | 0.47 | 0.12 |
| Eu | 2 | 2.254 | 13.750 | 40.715 | 78.542 | 239 | 0.49 | 0.12 |

## Limits

As a test, six supercells were drawn from the harmonic phonons' own distribution of displacements, with zero-point motion. This is the rms force that the harmonic constants miss in them, as a share of the whole, at the first of 100, 300 and 600 K where it passes 40%. The test's supercell is smaller than the phonons', and has harmonic constants of its own. A large share need not shift an element's mean frequency much.

| T (K) | All atoms of S1 | O | Se | Ba | Eu |
| --- | --- | --- | --- | --- | --- |
| 600 | 37% | 39% | 32% | 46% | 31% |

The motion is harmonic, so the peaks are symmetric. These values have no error bar of their own. The potential has no spins, so magnetic order, its heat capacity and its coupling to the lattice are left out. For Ba in S1 46% of the rms force isn't harmonic at 600 K, so that element's motion is rough from there. No separate long-range electric term is added to the phonons, so the splitting of longitudinal from transverse optical modes is missing at Γ and rough near it. The Ba–O shell has no clear end, as the next distance after 3.410 Å is 3.506 Å. Neutrons are strongly absorbed by natural Eu, and that absorption is left out.
